# The vibrations of K4CrIr2O8

The nominal charges in K4CrIr2O8 are K +1, Cr +4, Ir +4 and O -2. These are the harmonic vibrations of its low states, in a learned interatomic potential.

## S1, at 0.0 meV/atom

Harmonic phonons, in a supercell of 60 atoms: the mean frequency is 9.38 THz and the highest 27.92 THz.
At the few wave vectors tested for instability, no mode lies below 0.3i THz.
The zero-point energy is 58.2 meV/atom. The vibrational free energy is 14.8 meV/atom at 300 K and -240.8 at 900 K, with entropies of 3.23 and 6.21 k per atom.

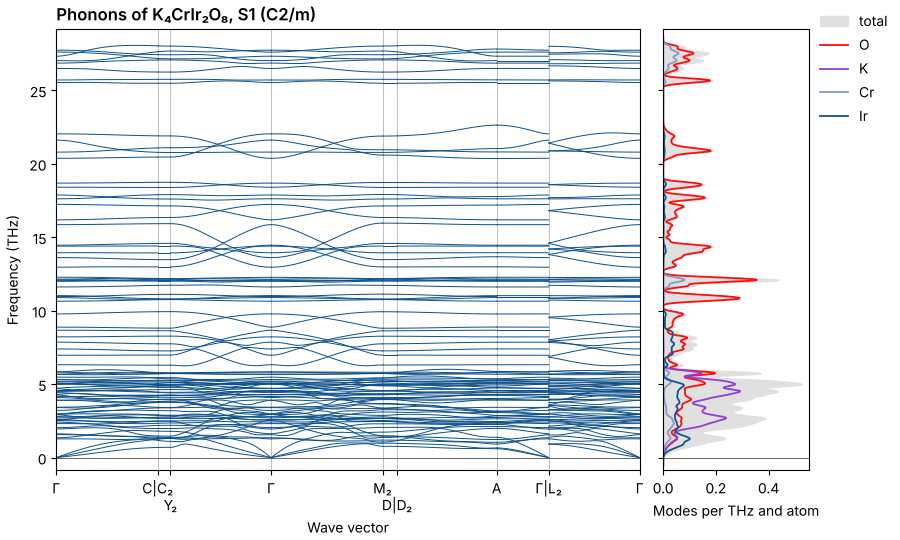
The phonon dispersion of S1, the lowest state, and its density of states by element, from finite displacements in a supercell of 960 atoms in the learned potential, with no splitting of longitudinal and transverse optical modes at Γ. No branch is imaginary. The top tenth of the frequency range, which ends near 28.1 THz, is 74% O and 25% Cr by kinetic energy, and the lowest 15% of the modes are 38% K, 31% Ir and 21% O.

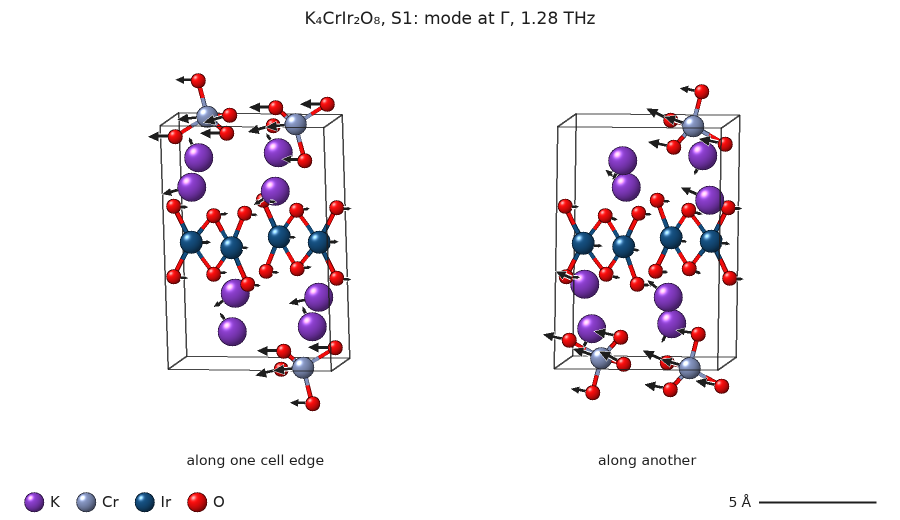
The lowest optical mode at Γ, in S1: 1.28 THz (43 cm⁻¹). By kinetic energy it is 31% O, 28% Ir, 22% Cr and 20% K. The arrows give the atoms' displacements, much enlarged and seen along two edges of the cell. Those under 15% of the largest are left out.

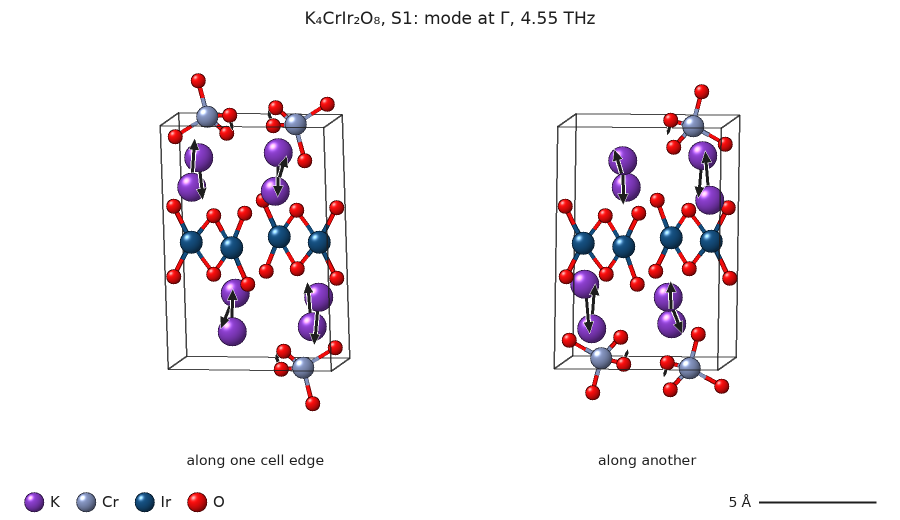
The mode at Γ in which K carries most of the motion, in S1: 4.55 THz (152 cm⁻¹). By kinetic energy it is 95% K. The arrows give the atoms' displacements, much enlarged and seen along two edges of the cell. Those under 15% of the largest are left out.

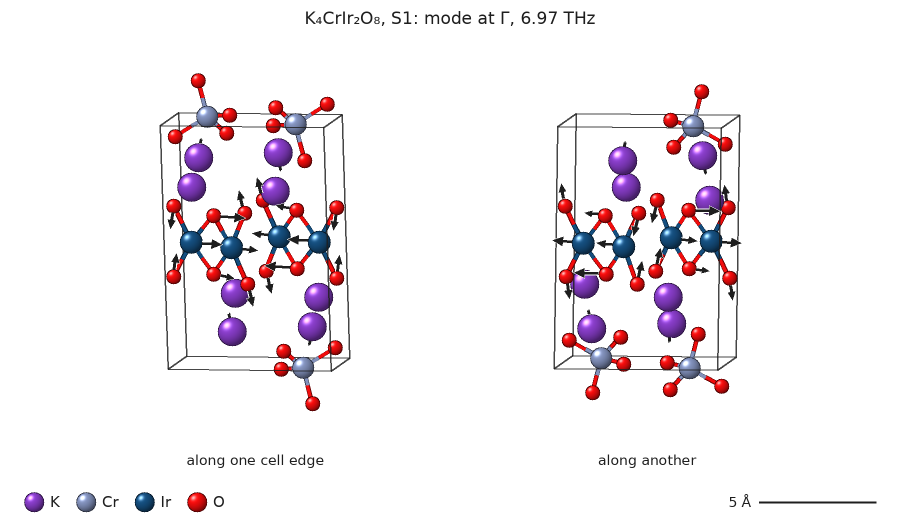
The mode at Γ in which Ir carries most of the motion, in S1: 6.97 THz (232 cm⁻¹). By kinetic energy it is 88% Ir and 11% O. The arrows give the atoms' displacements, much enlarged and seen along two edges of the cell. Those under 15% of the largest are left out.

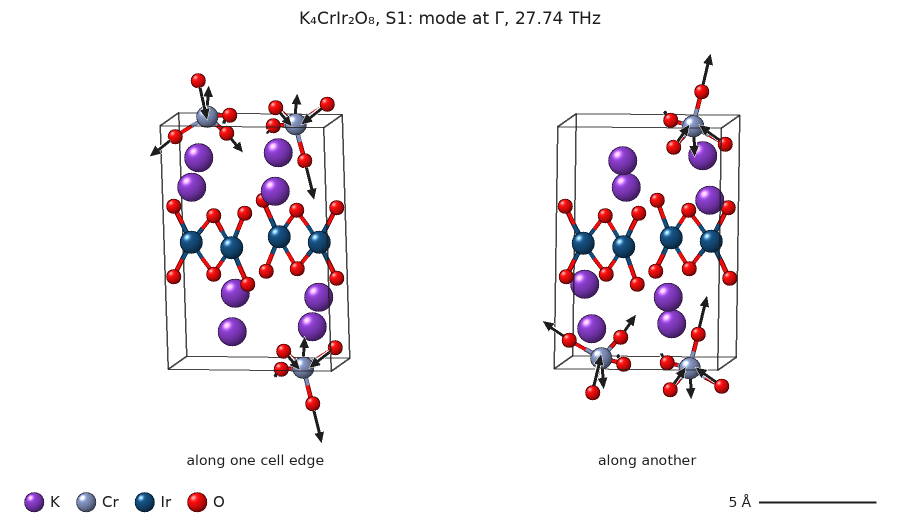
The highest mode at Γ, in S1: 27.74 THz (925 cm⁻¹). By kinetic energy it is 67% O and 33% Cr. The arrows give the atoms' displacements, much enlarged and seen along two edges of the cell. Those under 15% of the largest are left out.

## S2, at +1.2 meV/atom

Harmonic phonons, in a supercell of 120 atoms: the mean frequency is 9.37 THz and the highest 27.94 THz.
At the few wave vectors tested for instability, no mode lies below 0.3i THz.
The zero-point energy is 58.2 meV/atom. The vibrational free energy is 14.3 meV/atom at 300 K and -242.2 at 900 K, with entropies of 3.25 and 6.23 k per atom.

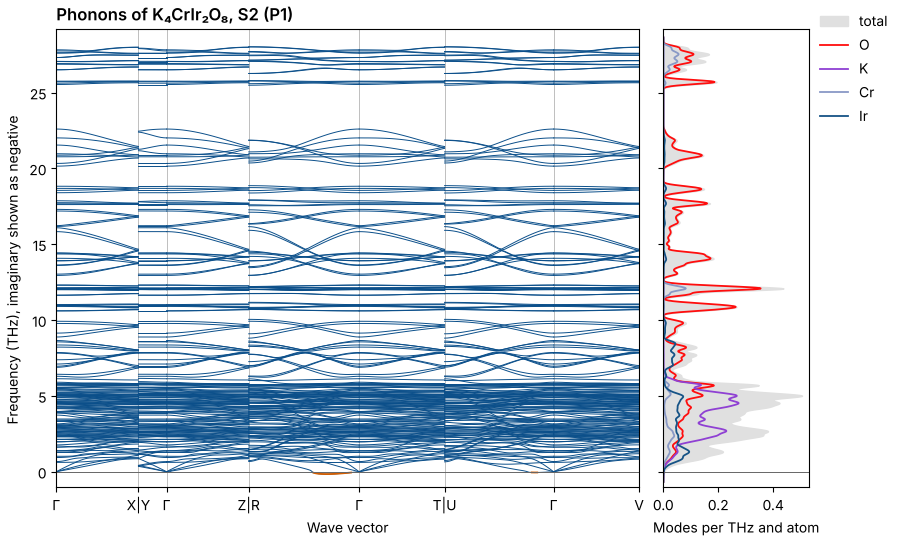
The phonon dispersion of S2, at +1.2 meV/atom, and its density of states by element, from finite displacements in a supercell of 960 atoms in the learned potential, with no splitting of longitudinal and transverse optical modes at Γ. A branch dips to 0.16i THz, but only where it is interpolated: at the wave vectors that the supercell holds, none is imaginary. The top tenth of the frequency range, which ends near 28.1 THz, is 74% O and 25% Cr by kinetic energy, and the lowest 15% of the modes are 38% K, 31% Ir and 20% O.

## S3, at +1.2 meV/atom

Harmonic phonons, in a supercell of 60 atoms: the mean frequency is 9.37 THz and the highest 27.91 THz.
At the few wave vectors tested for instability, no mode lies below 0.3i THz.
The zero-point energy is 58.1 meV/atom. The vibrational free energy is 14.4 meV/atom at 300 K and -242.0 at 900 K, with entropies of 3.25 and 6.22 k per atom.

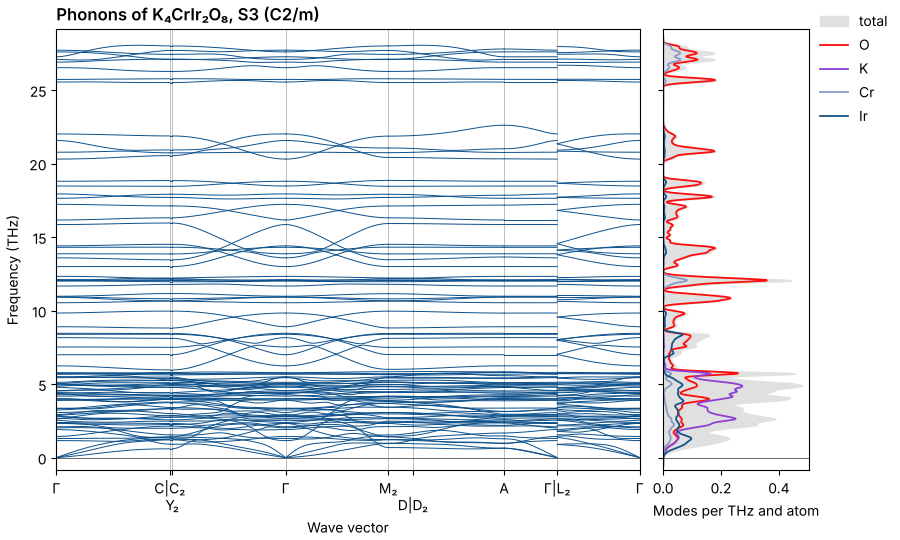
The phonon dispersion of S3, at +1.2 meV/atom, and its density of states by element, from finite displacements in a supercell of 960 atoms in the learned potential, with no splitting of longitudinal and transverse optical modes at Γ. No branch is imaginary. The top tenth of the frequency range, which ends near 28.1 THz, is 74% O and 25% Cr by kinetic energy, and the lowest 15% of the modes are 38% K, 30% Ir and 21% O.
